# The orderings of KRbTlP3O9 on framework F3

The nominal charges in KRbTlP3O9 are K +1, Rb +1, Tl +1, P +5 and O -2. This lists ways in which its elements can be arranged on one framework, each relaxed, atoms and cell together. These energies come from a learned interatomic potential, not from DFT, and are for static structures at zero pressure.

Framework F3 was taken from state S1113. In its cell of 60 atoms, K, Rb and Tl share sites, which gives 34650 arrangements. With the shared sites taken as alike it has space group P21, and 3 symmetry operations map the cell on itself. 1822 distinct ones were relaxed. A lattice cluster expansion proposed most of them, by importance sampling, but every energy is the potential's own.

The mean cell, in Å and degrees: a 8.486, b 10.492, c 11.607, α 83.5, β 84.3, γ 81.2
Its other atoms, in fractional coordinates:
P 0.728 0.192 0.961
P 0.690 0.284 0.194
P 0.345 0.718 0.771
P 0.308 0.810 0.001
P 0.010 0.717 0.104
P 0.023 0.285 0.861
P 0.677 0.718 0.438
P 0.642 0.810 0.668
P 0.394 0.193 0.295
P 0.357 0.285 0.527
P 0.062 0.193 0.629
P 0.975 0.810 0.335
O 0.605 0.416 0.163
O 0.563 0.182 0.218
O 0.787 0.226 0.080
O 0.685 0.059 0.976
O 0.612 0.301 0.913
O 0.744 0.701 0.730
O 0.302 0.943 0.035
O 0.130 0.775 0.002
O 0.353 0.820 0.864
O 0.415 0.587 0.817
O 0.350 0.060 0.310
O 0.411 0.702 0.063
O 0.936 0.416 0.830
O 0.897 0.182 0.886
O 0.121 0.228 0.747
O 0.079 0.586 0.151
O 0.851 0.742 0.058
O 0.137 0.261 0.952
O 0.638 0.943 0.702
O 0.464 0.776 0.668
O 0.688 0.820 0.530
O 0.745 0.586 0.486
O 0.518 0.742 0.393
O 0.805 0.260 0.285
O 0.271 0.416 0.497
O 0.231 0.182 0.553
O 0.277 0.301 0.247
O 0.454 0.227 0.413
O 0.185 0.741 0.725
O 0.473 0.262 0.617
O 0.969 0.943 0.368
O 0.797 0.774 0.335
O 0.020 0.819 0.197
O 0.019 0.060 0.644
O 0.945 0.301 0.580
O 0.078 0.702 0.396
The shared sites:
1 0.699 0.569 0.961
2 0.652 0.433 0.688
3 0.367 0.570 0.295
4 0.317 0.433 0.021
5 0.033 0.569 0.628
6 0.983 0.433 0.354
7 0.757 0.104 0.502
8 0.577 0.899 0.162
9 0.423 0.104 0.835
10 0.244 0.899 0.496
11 0.090 0.103 0.169
12 0.912 0.899 0.830

Each line gives the elements on the shared sites in that order, the space group before relaxing if it isn't P1, the number of arrangements that symmetry makes the same as this one, the relaxed volume in Å³/atom, and the energy in meV per atom above the lowest state of KRbTlP3O9 that the search found. These are the 100 lowest of the 1822, in no order.

Tl K K K Tl K Rb Rb Rb Tl Tl Rb, ×3, 16.85, +4.5
K Tl Tl K Tl K Rb Rb Rb K Rb Tl, ×3, 16.84, +4.7
K K K K Tl Tl Rb Tl Tl Rb Rb Rb, ×3, 16.84, +4.3
Tl K K Tl K Tl K Rb Tl Rb Rb Rb, ×3, 16.84, +4.6
Tl Tl Tl Rb Tl Rb Rb Rb K K K K, ×3, 16.80, +4.5
K Tl Tl Tl Rb K Rb Tl Rb Rb K K, ×3, 16.83, +4.7
Tl K K K Tl K Rb Rb Tl Rb Tl Rb, ×3, 16.86, +4.6
K K K Rb Tl K Tl Tl Rb Tl Rb Rb, ×3, 16.86, +4.7
K Tl K K Tl K Rb Rb Tl Rb Rb Tl, ×3, 16.83, +4.4
Rb Tl Tl Rb Tl Tl K K Rb Rb K K, ×3, 16.81, +4.6
K K K K Tl Rb Rb Tl Tl Rb Tl Rb, ×3, 16.85, +4.5
K Tl Rb Tl Tl Tl Rb Rb K Rb K K, ×3, 16.82, +4.6
Tl K Tl Tl K Tl K K Rb Rb Rb Rb, ×3, 16.82, +4.6
K K Tl Tl K K Rb Rb Tl Rb Rb Tl, ×3, 16.84, +4.3
K K Rb K K Tl Tl Tl Tl Rb Rb Rb, ×3, 16.86, +4.6
Tl Tl K K Tl K Rb Rb Rb Rb Tl K, ×3, 16.84, +4.6
K Tl K Tl K K Tl Tl Rb Rb Rb Rb, ×3, 16.85, +4.6
K Tl K K Tl K Tl Rb Rb Rb Tl Rb, ×3, 16.84, +4.3
K K Tl Tl K Tl Rb Rb Tl Rb K Rb, ×3, 16.84, +4.7
Rb Tl K Tl Tl Tl K K Rb Rb Rb K, ×3, 16.82, +4.6
Tl Rb K K K K Tl Rb Tl Tl Rb Rb, ×3, 16.85, +4.6
K K K K Tl Tl Rb Rb Tl Tl Rb Rb, ×3, 16.83, +4.2
K Tl K Tl K K Rb Rb Rb Rb Tl Tl, ×3, 16.86, +4.7
K Tl K K Tl K Rb Tl Rb Rb Rb Tl, ×3, 16.84, +4.3
Tl K K Rb K K Tl Rb Rb Rb Tl Tl, ×3, 16.86, +4.7
Rb Tl Rb Tl Tl Tl K Rb K Rb K K, ×3, 16.82, +4.6
Tl K K Tl K K Tl Rb Rb Rb Rb Tl, ×3, 16.84, +4.3
K K K K Tl Rb Rb Rb Tl Tl Tl Rb, ×3, 16.85, +4.5
Tl K K Tl K Tl K Tl Rb Rb Rb Rb, ×3, 16.84, +4.7
Tl Tl K K K K Rb Tl Rb Rb Tl Rb, ×3, 16.84, +4.4
K Tl K Tl K K Tl Rb Rb Rb Tl Rb, ×3, 16.85, +4.6
K K K K Rb Tl Tl Rb Tl Rb Tl Rb, ×3, 16.86, +4.7
K Tl K K K Tl Rb Rb Rb Tl Tl Rb, ×3, 16.85, +4.6
K K Tl K Tl Tl Rb Tl Rb Rb Rb K, ×3, 16.83, +4.4
K Tl K Tl K K Tl Rb Tl Rb Rb Rb, ×3, 16.84, +4.6
K K K K Tl Tl Rb Rb Tl Rb Tl Rb, ×3, 16.84, +4.2
Tl K Tl Tl K K Rb Rb Rb K Tl Rb, ×3, 16.83, +4.6
Tl Tl Tl K K Tl Rb Rb K Rb Rb K, ×3, 16.82, +4.7
Tl K Tl Tl K Tl Rb Rb K K Rb Rb, ×3, 16.82, +4.3
Rb Rb Tl Tl Tl Tl K K K K Rb Rb, ×3, 16.80, +4.6
K K K Tl Tl K Rb Rb Rb Tl Rb Tl, ×3, 16.84, +4.4
Tl Tl K Tl Tl K Rb K Rb Rb K Rb, ×3, 16.82, +4.6
K K K K Tl Tl Rb Rb Rb Tl Tl Rb, ×3, 16.83, +4.3
Tl K Tl Tl K K Rb K Rb Tl Rb Rb, ×3, 16.83, +4.6
K Tl Tl K Tl K Rb Rb Rb Tl K Rb, ×3, 16.84, +4.6
K K Tl K K Tl Tl Rb Tl Rb Rb Rb, ×3, 16.84, +4.3
Tl K K Tl K K Tl Tl Rb Rb Rb Rb, ×3, 16.84, +4.2
Tl Tl Rb Tl Tl Rb K K Rb Rb K K, ×3, 16.81, +4.6
K K K Tl K Tl Tl Rb Rb Rb Tl Rb, ×3, 16.85, +4.7
K K K K Tl Rb Rb Tl Rb Rb Tl Tl, ×3, 16.85, +4.6
K K Tl Tl K K Rb Rb Tl Rb Tl Rb, ×3, 16.84, +4.3
Tl K K K K Rb Rb Tl Tl Tl Rb Rb, ×3, 16.86, +4.7
Tl K K Tl K K Rb Tl Rb Rb Rb Tl, ×3, 16.83, +4.3
K K Tl K K Tl Rb Rb Tl Rb Rb Tl, ×3, 16.84, +4.3
K K K Tl Tl Tl K Rb Rb Rb Tl Rb, ×3, 16.83, +4.6
K K K K Rb Tl Rb Tl Tl Rb Tl Rb, ×3, 16.86, +4.6
K K Tl K K Tl Rb Rb Rb Rb Tl Tl, ×3, 16.83, +4.3
Tl Tl Tl Tl Rb Rb Rb Rb K K K K, ×3, 16.80, +4.5
K K Rb K K Tl Rb Tl Tl Tl Rb Rb, ×3, 16.85, +4.7
Tl Tl Tl K K K Rb Rb Rb K Rb Tl, ×3, 16.84, +4.6
Tl Tl Tl Rb Rb Tl Rb Rb K K K K, ×3, 16.80, +4.6
K K Tl K Tl K Rb Tl Rb Rb Tl Rb, ×3, 16.85, +4.6
Tl Rb Tl Tl Rb Tl K Rb K K K Rb, ×3, 16.82, +4.6
Tl K Tl K K K Rb Tl Rb Rb Rb Tl, ×3, 16.84, +4.5
K Tl Tl K K K Rb Tl Rb Rb Tl Rb, ×3, 16.84, +4.4
K Tl K Tl Tl K Rb Rb Tl Rb K Rb, ×3, 16.84, +4.6
Tl K K K K Tl Rb Tl Rb Tl Rb Rb, ×3, 16.85, +4.4
K K K Tl Tl K Rb Tl Tl Rb Rb Rb, ×3, 16.84, +4.4
Tl Tl K Rb Tl Tl K K K Rb Rb Rb, ×3, 16.82, +4.7
K K K K Tl Rb Rb Tl Rb Tl Rb Tl, ×3, 16.85, +4.5
Tl K K Tl Tl K Tl K Rb Rb Rb Rb, ×3, 16.85, +4.6
Tl Tl Rb Tl Rb Tl K Rb K K K Rb, ×3, 16.82, +4.6
K K K Tl Tl K Rb Rb Rb Tl Tl Rb, ×3, 16.84, +4.4
K K K K Tl Rb Rb Rb Tl Rb Tl Tl, ×3, 16.85, +4.6
K K Tl Rb K K Rb Tl Tl Tl Rb Rb, ×3, 16.85, +4.5
K K K K Tl Tl Tl Rb Tl Rb Rb Rb, ×3, 16.84, +4.4
K Tl Tl K Tl K Rb Tl Rb Rb K Rb, ×3, 16.84, +4.7
Tl K K K K Tl Rb Rb Tl Rb Tl Rb, ×3, 16.84, +4.4
Tl Tl K K Tl K Tl K Rb Rb Rb Rb, ×3, 16.83, +4.5
K K Tl K K Tl Rb Tl Rb Rb Rb Tl, ×3, 16.84, +4.3
K Tl K K Tl K Rb Tl Tl Rb Rb Rb, ×3, 16.84, +4.4
Tl K K Tl K K Rb Rb Tl Rb Rb Tl, ×3, 16.83, +4.4
K Tl K K Rb K Rb Tl Rb Tl Rb Tl, ×3, 16.85, +4.7
K K K Tl Tl K Rb Rb Tl Rb Tl Rb, ×3, 16.84, +4.3
K Rb Tl Tl Tl Tl Rb Rb Rb K K K, ×3, 16.83, +4.6
K Rb K K Tl K Rb Tl Rb Tl Rb Tl, ×3, 16.86, +4.6
K Tl Tl Tl Tl K Rb Rb Rb Rb K K, ×3, 16.82, +4.4
K K Tl K Tl K Tl Rb Rb Rb Rb Tl, ×3, 16.85, +4.7
K K K K Tl Rb Tl Rb Tl Rb Tl Rb, ×3, 16.86, +4.6
Rb Tl Tl Tl Rb Tl Rb Rb K K K K, ×3, 16.81, +4.6
Tl Tl Tl Rb Rb Tl K K Rb Rb K K, ×3, 16.81, +4.7
K K K K Tl Tl Rb Rb Rb Rb Tl Tl, ×3, 16.83, +4.3
K K K K Rb Tl Rb Rb Tl Tl Tl Rb, ×3, 16.86, +4.6
Tl Rb Rb Tl Tl Tl K K K Rb K Rb, ×3, 16.81, +4.7
Tl Tl Tl Tl K K K K Rb Rb Rb Rb, ×3, 16.82, +4.6
K Tl Tl K K K Rb Rb Rb Tl Tl Rb, ×3, 16.85, +4.5
Tl K K K Tl K Rb Tl Rb Rb Rb Tl, ×3, 16.85, +4.5
Tl K K Tl K K Rb Rb Rb Rb Tl Tl, ×3, 16.83, +4.3
K Rb Tl K Tl Tl Rb Rb Rb Tl K K, ×3, 16.84, +4.6
K K Tl K Tl K Rb Rb Tl Rb Tl Rb, ×3, 16.86, +4.6

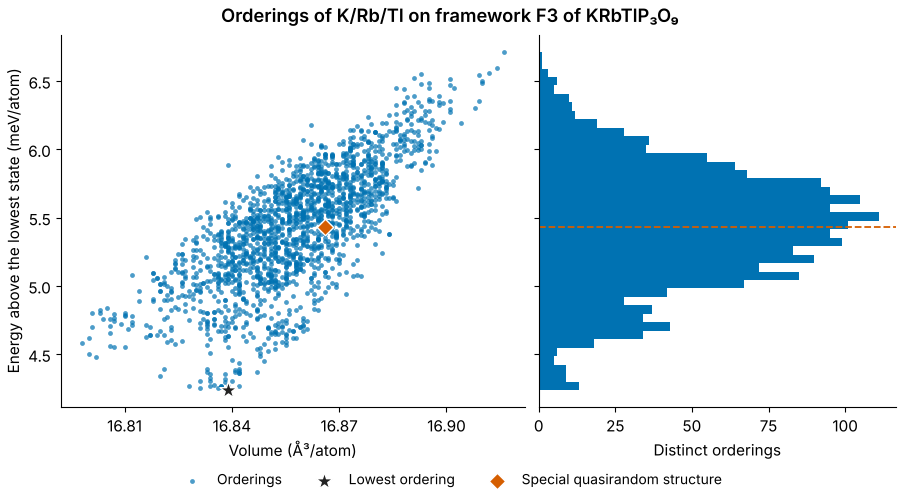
A sample of 1,822 orderings of K/Rb/Tl in the 60-atom cell of framework F3, weighted towards low energies, lies from +4.2 to +6.7 meV/atom once relaxed. The special quasirandom structure lies at +5.4.
